# Phonon polaritons: Mg5Sb4S2O9, polymorph S1

The nominal charges in Mg5Sb4S2O9 are Mg +2, Sb +3, S -2 and O -2.

The modes are from r²SCAN+rVV10, and the response to a field from r²SCAN, in our DFT code.

Light and a polar vibration of the same frequency mix into a phonon polariton. Its wave vector is k = 2πν√ε(ν), where ε(ν) is ε∞ plus each mode's S/(ν₀² − ν²). The strengths S follow from the Born charges and the modes, and are printed in the log of the infrared spectrum.

With ε∞ of 4.322, 4.174 and 4.073 along x, y and z, and without damping, these give the following. A dash marks a negative permittivity, at which no wave travels. Only the diagonal is used, which is approximate in a crystal of this low symmetry.

| cm⁻¹ | ε xx | ε yy | ε zz | k/2π along x, y, z's fields (cm⁻¹) |
| --- | --- | --- | --- | --- |
| 10.4 | 10.19 | 10.91 | 9.13 | 33 34 31 |
| 20.4 | 10.33 | 10.98 | 9.20 | 66 68 62 |
| 30.4 | 10.64 | 11.11 | 9.34 | 99 101 93 |
| 40.4 | 11.56 | 11.36 | 9.57 | 137 136 125 |
| 50.4 | 9.79 | 11.34 | 9.86 | 158 170 158 |
| 60.4 | 12.73 | 11.97 | 10.65 | 215 209 197 |
| 70.4 | -18.04 | 9.77 | 10.99 | – 220 233 |
| 80.4 | 7.14 | 12.16 | 9.77 | 215 280 251 |
| 90.4 | 9.62 | 13.91 | 3.39 | 280 337 167 |
| 100.4 | 11.59 | 11.06 | 6.44 | 342 334 255 |
| 110.4 | 8.21 | 15.90 | 8.19 | 316 440 316 |
| 120.4 | 3.22 | -26.53 | 0.54 | 216 – 88 |
| 130.4 | 9.52 | 8.76 | 9.72 | 402 386 407 |
| 140.4 | 12.54 | 10.54 | 7.76 | 497 456 391 |
| 150.4 | 6.48 | 12.28 | 12.30 | 383 527 527 |
| 160.4 | 6.24 | 14.50 | 9.46 | 401 611 493 |
| 170.4 | 8.20 | 15.91 | 1.53 | 488 680 211 |
| 180.4 | 11.06 | 41.59 | 9.57 | 600 1163 558 |
| 190.4 | 1.71 | 17.75 | 5.08 | 249 802 429 |
| 200.4 | 9.14 | 2.47 | 4.21 | 606 315 411 |
| 210.4 | 9.66 | -1.36 | 4.62 | 654 – 452 |
| 220.4 | 15.81 | 15.98 | 10.58 | 876 881 717 |
| 230.4 | 45.23 | 30.33 | 50.02 | 1549 1269 1629 |
| 240.4 | -17.24 | 3.51 | 3.27 | – 450 435 |
| 250.4 | 4.06 | 0.17 | 6.62 | 505 103 644 |
| 260.4 | 15.54 | 4.65 | 85.69 | 1026 562 2410 |
| 270.4 | 8.73 | -3.30 | 6.33 | 799 – 680 |
| 280.4 | 9.80 | 5.80 | 4.15 | 878 675 571 |
| 290.4 | 9.90 | 12.85 | 2.56 | 914 1041 465 |
| 300.4 | -6.04 | -14.56 | 5.82 | – – 725 |
| 310.4 | 9.80 | 1.32 | 7.27 | 972 357 837 |
| 320.4 | 191.82 | 11.89 | 26.08 | 4438 1105 1636 |
| 330.4 | -0.62 | 0.11 | 7.85 | – 112 926 |
| 340.4 | -5.46 | 3.49 | -8.73 | – 636 – |
| 350.4 | 5.34 | 29.21 | 139.84 | 810 1894 4144 |
| 360.4 | 8.98 | 85.21 | 9.90 | 1080 3327 1134 |
| 370.4 | 12.74 | 4.14 | 6.24 | 1322 753 926 |
| 380.4 | 41.34 | 28.84 | 10.23 | 2446 2043 1217 |
| 390.4 | 1.29 | 3.35 | 8.66 | 443 715 1149 |
| 400.4 | 1.60 | 2.97 | 10.90 | 507 690 1322 |
| 410.4 | 4.33 | 5.77 | 9.59 | 854 986 1271 |
| 420.4 | 6.42 | 8.60 | 22.26 | 1065 1233 1984 |
| 430.4 | 8.80 | 21.50 | 58.91 | 1277 1996 3303 |
| 440.4 | 15.82 | 15.13 | -0.89 | 1752 1713 – |
| 450.4 | 2.61 | -1.11 | 2.37 | 728 – 693 |
| 460.4 | 32.42 | 57.97 | 18.66 | 2621 3505 1989 |
| 470.4 | 38.83 | 109.52 | 90.11 | 2931 4923 4465 |
| 480.4 | -4.17 | -10.96 | -6.29 | – – – |
| 490.4 | 1.59 | -2.47 | -0.47 | 619 – – |
| 500.4 | 4.64 | 1.62 | 2.11 | 1078 638 727 |
| 510.4 | 5.57 | -11.27 | 2.33 | 1205 – 779 |
| 520.4 | 29.20 | 1.77 | 8.04 | 2812 693 1476 |
| 530.4 | 6.24 | 1.99 | 13.74 | 1325 748 1966 |
| 540.4 | -2.44 | 3.94 | 2.73 | – 1072 893 |
| 550.4 | 2.87 | 7.28 | -17.45 | 932 1485 – |
| 560.4 | -7.97 | -6.50 | -0.71 | – – – |
| 570.4 | -0.73 | 1.43 | 2.28 | – 682 862 |
| 580.4 | 1.01 | 4.26 | 5.00 | 583 1198 1298 |
| 590.4 | 2.12 | 22.87 | 28.77 | 860 2823 3167 |
| 600.4 | 3.19 | -0.66 | -2.33 | 1073 – – |
| 610.4 | 5.19 | 2.50 | 0.97 | 1391 966 601 |
| 620.4 | -1.30 | 1.81 | 1.88 | – 836 851 |
| 630.4 | 4.20 | 5.24 | 3.36 | 1291 1443 1156 |
| 640.4 | 25.14 | 35.79 | 10.87 | 3211 3831 2111 |
| 650.4 | 1.75 | -0.85 | 3.92 | 862 – 1287 |
| 660.4 | 6.85 | 2.13 | 7.93 | 1729 963 1859 |
| 670.4 | -15.11 | 3.58 | -12.56 | – 1268 – |
| 680.4 | -0.86 | 7.16 | 0.83 | – 1821 621 |
| 690.4 | -0.87 | -7.33 | 3.35 | – – 1264 |
| 700.4 | 1.62 | 0.03 | 4.77 | 890 126 1529 |
| 710.4 | 28.95 | 87.36 | 136.78 | 3823 6640 8308 |
| 720.4 | 0.66 | -2.01 | -3.73 | 585 – – |
| 730.4 | 1.88 | 1.64 | -0.65 | 1003 934 – |
| 740.4 | 0.99 | -2.00 | 0.06 | 736 – 186 |
| 750.4 | 1.71 | 0.13 | 0.79 | 980 271 667 |
| 760.4 | 1.99 | 0.80 | 1.21 | 1073 680 836 |
| 770.4 | 2.19 | 1.20 | 1.51 | 1139 844 946 |
| 780.4 | 2.34 | 1.49 | 1.74 | 1194 952 1028 |
| 790.4 | 2.47 | 1.71 | 1.92 | 1242 1033 1095 |
| 800.4 | 2.58 | 1.89 | 2.07 | 1285 1100 1152 |
| 810.4 | 2.67 | 2.04 | 2.20 | 1324 1157 1202 |
| 820.4 | 2.75 | 2.17 | 2.31 | 1362 1207 1247 |
| 830.4 | 2.83 | 2.28 | 2.41 | 1397 1253 1289 |
| 840.4 | 2.90 | 2.38 | 2.50 | 1431 1296 1328 |
| 850.4 | 2.96 | 2.46 | 2.57 | 1463 1335 1364 |
| 860.4 | 3.02 | 2.54 | 2.64 | 1494 1372 1399 |
| 870.4 | 3.07 | 2.62 | 2.71 | 1525 1408 1432 |
| 880.4 | 3.12 | 2.68 | 2.77 | 1554 1442 1464 |
| 890.4 | 3.16 | 2.74 | 2.82 | 1583 1475 1495 |
| 900.4 | 3.20 | 2.80 | 2.87 | 1611 1506 1525 |
| 910.4 | 3.24 | 2.85 | 2.92 | 1639 1537 1555 |
| 920.4 | 3.28 | 2.90 | 2.96 | 1667 1567 1583 |
| 930.4 | 3.31 | 2.94 | 3.00 | 1694 1596 1611 |
| 940.4 | 3.35 | 2.99 | 3.04 | 1720 1625 1638 |
| 950.4 | 3.38 | 3.02 | 3.07 | 1746 1653 1665 |

Where some of the whole tensor's principal values are negative and others positive the crystal is hyperbolic, and guides light on cones. These are the ranges over which the number of negative values stays the same, leaving out those narrower than 3 cm⁻¹:

| From (cm⁻¹) | To (cm⁻¹) | Signs |
| --- | --- | --- |
| 70 | 73 | one principal value negative |
| 120 | 123 | one principal value negative |
| 146 | 149 | one principal value negative |
| 183 | 187 | one principal value negative |
| 188 | 191 | one principal value negative |
| 196 | 201 | one principal value negative |
| 204 | 213 | one principal value negative |
| 223 | 238 | one principal value negative |
| 238 | 246 | one principal value negative |
| 267 | 273 | one principal value negative |
| 288 | 291 | one principal value negative |
| 298 | 309 | one principal value negative |
| 321 | 328 | one principal value negative |
| 351 | 354 | one principal value negative |
| 361 | 366 | one principal value negative |
| 382 | 396 | one principal value negative |
| 432 | 442 | one principal value negative |
| 446 | 454 | one principal value negative |
| 455 | 460 | one principal value negative |
| 462 | 471 | one principal value negative |
| 472 | 477 | all three negative |
| 477 | 490 | two negative |
| 490 | 500 | one principal value negative |
| 509 | 518 | one principal value negative |
| 523 | 533 | one principal value negative |
| 536 | 549 | one principal value negative |
| 549 | 557 | one principal value negative |
| 557 | 561 | two negative |
| 561 | 588 | one principal value negative |
| 592 | 612 | one principal value negative |
| 618 | 621 | one principal value negative |
| 642 | 668 | one principal value negative |
| 668 | 671 | two negative |
| 671 | 685 | one principal value negative |
| 688 | 696 | one principal value negative |
| 696 | 708 | one principal value negative |
| 711 | 736 | one principal value negative |
| 736 | 740 | two negative |
| 740 | 762 | one principal value negative |

A flat face binds a surface polariton near where ε rises through −1, and a small sphere resonates where it rises through −2. Taking each axis as if it were isotropic, and leaving out crossings that lie within 1 cm⁻¹ of a mode with strength along that axis:

| Axis | ε = −1 (cm⁻¹) | ε = −2 (cm⁻¹) |
| --- | --- | --- |
| x | 72, 106, 148, 156, 190, 232, 244, 302, 330, 342, 374, 388, 399, 449, 457, 484, 528, 542, 569, 621, 646, 680, 690, 715, 737 | 72, 106, 148, 156, 190, 232, 244, 301, 329, 341, 374, 387, 399, 449, 457, 483, 528, 541, 567, 620, 646, 678, 689, 714 |
| y | 122, 185, 200, 211, 226, 234, 239, 250, 262, 272, 307, 330, 365, 386, 399, 433, 450, 494, 515, 524, 565, 600, 619, 650, 692, 700, 723, 743 | 122, 185, 200, 210, 226, 233, 250, 262, 271, 305, 330, 365, 385, 398, 433, 450, 491, 514, 563, 598, 649, 692, 699, 720, 740 |
| z | 76, 89, 156, 166, 170, 189, 198, 206, 235, 263, 276, 289, 341, 353, 425, 440, 448, 456, 489, 538, 556, 560, 603, 643, 676, 729 | 89, 156, 170, 189, 198, 206, 235, 262, 275, 341, 353, 425, 440, 448, 486, 537, 555, 559, 601, 643, 675, 725 |

With a break of under 0.5 cm⁻¹ taken as none, the widest band in which ε is under −1 is 556.7–569.4 cm⁻¹ along x, 471.3–493.9 cm⁻¹ along y and 710.8–728.6 cm⁻¹ along z. Such a band can end within 1 cm⁻¹ of a mode, and so at a crossing that the table leaves out.

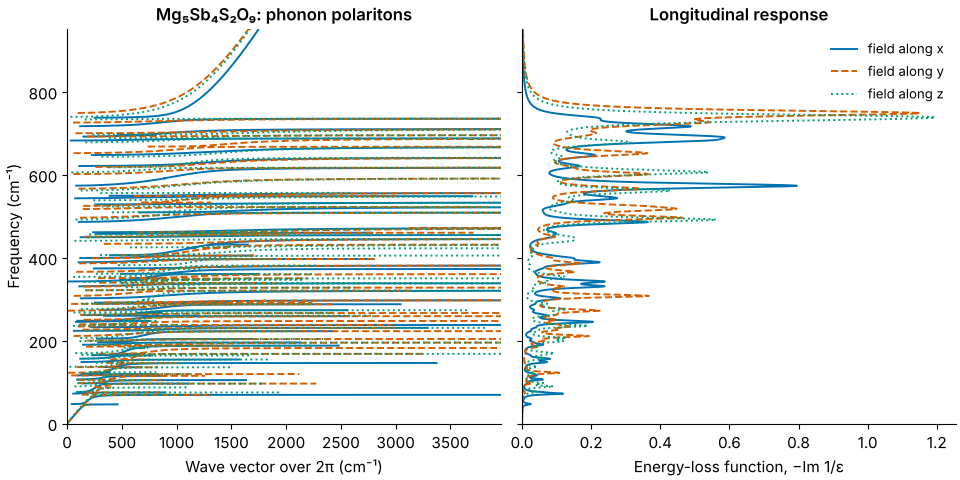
Left: the dispersion of light in polymorph S1 of Mg5Sb4S2O9, without damping, for a field along each Cartesian axis. No wave travels where a curve is missing. Right: the energy-loss function with the assumed widths, which peaks at the longitudinal frequencies.

The widest ranges over which it is hyperbolic without a break, on a grid with steps of 0.16 cm⁻¹, are 523–588, 711–762 and 642–685 cm⁻¹.
